# Absorption with the atoms in motion: Ge2Bi3Sb3F32, polymorph F2

The nominal charges in Ge2Bi3Sb3F32 are Ge +4, Bi +3, Sb +5 and F -1.

## Absorption with the atoms in motion, of Ge2Bi3Sb3F32 in polymorph F2

Structure: F2-1 (P1), 40 atoms; these results are for that ordering alone

Displacing a supercell's atoms lets light drive transitions that the static crystal forbids, by momentum or by symmetry, and it shifts and smears the allowed ones. So the independent-particle spectrum of the main supercell of 120 atoms, from the calculation of the gap against temperature, is compared at rest and as displaced for 300 K. Each is VASP's, in r²SCAN+rVV10 at the held density, on a 2×2×2 mesh of 4 distinct wave vectors, with Gaussians of 0.1 eV. It is used up to 9.33 eV, within which the empty bands cover every transition. The density comes from one wave vector and the mesh need not have the crystal's symmetry, so directions that should be alike can differ a little.

### At rest

The least gap on the mesh is 5.3294 eV. VASP printed these diagonal components:

```
  frequency dependent IMAGINARY DIELECTRIC FUNCTION (independent particle, no local field effects) density-density
     E(ev)      X         Y         Z
    3.500000    0.000000    0.000000    0.000000
    3.600000    0.000000    0.000000    0.000000
    3.700000    0.000000    0.000000    0.000000
    3.800000    0.000000    0.000000    0.000000
    3.900000    0.000000    0.000000    0.000000
    4.000000    0.000000    0.000000    0.000000
    4.100000    0.000000    0.000000    0.000000
    4.200000    0.000000    0.000000    0.000000
    4.300000    0.000000    0.000000    0.000000
    4.400000    0.000000    0.000000    0.000000
    4.500000    0.000000    0.000000    0.000000
    4.600000    0.000000    0.000000    0.000000
    4.700000    0.000000    0.000000    0.000000
    4.800000    0.000000    0.000000    0.000000
    4.900000    0.000000    0.000000    0.000000
    5.000000    0.000000    0.000000    0.000000
    5.100000    0.000037    0.000038    0.000018
    5.200000    0.002523    0.003509    0.001308
    5.300000    0.029596    0.052750    0.014130
    5.400000    0.095971    0.197632    0.030994
    5.500000    0.184395    0.498639    0.060893
    5.600000    0.281484    0.759910    0.187965
    5.700000    0.374151    0.891883    0.413350
    5.800000    0.350794    0.709256    0.614636
    5.900000    0.427063    0.777188    1.169327
    6.000000    0.654823    0.993728    1.520780
    6.100000    0.812969    0.974803    1.311638
    6.200000    0.899310    0.790783    0.959412
    6.300000    1.018262    0.813224    0.853356
    6.400000    1.174621    0.926259    0.962053
    6.500000    1.398094    1.052168    1.197525
    6.600000    1.653609    1.248926    1.465189
    6.700000    2.009840    1.569600    2.028727
    6.800000    2.468574    1.794741    2.383145
    6.900000    2.852771    2.017712    2.181868
    7.000000    3.103432    2.199674    2.138979
    7.100000    3.298663    2.516983    2.075635
    7.200000    2.837356    2.360775    2.127638
    7.300000    2.267752    2.179576    2.117533
    7.400000    1.981121    2.227649    2.236947
    7.500000    2.051996    2.623248    2.357682
    7.600000    2.125662    2.468084    2.273138
    7.700000    2.106377    2.245249    2.287217
    7.800000    2.144002    2.127922    2.419216
    7.900000    1.943053    1.898590    2.514179
    8.000000    1.864361    1.684993    2.286299
    8.100000    1.583960    1.723738    1.965413
    8.200000    1.321556    1.783155    1.684040
    8.300000    1.295626    1.746259    1.630979
    8.400000    1.302910    1.562103    1.637153
    8.500000    1.350881    1.403359    1.592433
    8.600000    1.464904    1.381471    1.578524
    8.700000    1.422204    1.366256    1.541540
    8.800000    1.334998    1.401552    1.612115
    8.900000    1.250716    1.359811    1.819793
    9.000000    1.287511    1.229567    1.923973
    9.100000    1.299532    1.273477    1.854359
    9.200000    1.261587    1.336643    1.740079
    9.300000    1.314837    1.464255    1.644123
```

### At 300 K, pattern 1, forward

The least gap on the mesh is 4.0817 eV. VASP printed these diagonal components:

```
  frequency dependent IMAGINARY DIELECTRIC FUNCTION (independent particle, no local field effects) density-density
     E(ev)      X         Y         Z
    3.500000    0.000000    0.000000    0.000000
    3.600000    0.000000    0.000000    0.000000
    3.700000    0.000000    0.000000    0.000000
    3.800000    0.000009    0.000000    0.000006
    3.900000    0.000965    0.000013    0.000619
    4.000000    0.013884    0.000193    0.008906
    4.100000    0.027367    0.001694    0.017632
    4.200000    0.012322    0.037925    0.012637
    4.300000    0.020702    0.210720    0.054109
    4.400000    0.019752    0.252388    0.067926
    4.500000    0.015585    0.107334    0.026277
    4.600000    0.025249    0.064833    0.031201
    4.700000    0.075597    0.129113    0.132869
    4.800000    0.130570    0.208142    0.282083
    4.900000    0.125386    0.285082    0.223011
    5.000000    0.118117    0.350921    0.186067
    5.100000    0.133187    0.342002    0.283580
    5.200000    0.202215    0.409323    0.438748
    5.300000    0.332701    0.541469    0.487219
    5.400000    0.401058    0.588079    0.441860
    5.500000    0.566821    0.665477    0.547516
    5.600000    0.647091    0.750184    0.646419
    5.700000    0.612347    0.817792    0.714101
    5.800000    0.642851    0.859938    0.795132
    5.900000    0.793302    0.827449    0.891604
    6.000000    1.071508    0.926408    1.054559
    6.100000    1.167827    1.031354    1.175341
    6.200000    1.290690    1.169628    1.370421
    6.300000    1.471347    1.247908    1.581442
    6.400000    1.683939    1.256927    1.708456
    6.500000    1.918126    1.336538    1.718075
    6.600000    2.266613    1.453436    1.789541
    6.700000    2.465832    1.618629    1.800650
    6.800000    2.414406    1.726131    1.804160
    6.900000    2.442069    1.995186    1.938281
    7.000000    2.448265    2.106525    2.126264
    7.100000    2.266889    2.104134    2.121710
    7.200000    2.032898    2.111723    2.020359
    7.300000    1.925596    2.159407    1.879069
    7.400000    1.876624    2.277081    1.817843
    7.500000    1.859941    2.218336    1.890478
    7.600000    1.864240    2.006653    1.879324
    7.700000    1.866976    1.880235    1.813668
    7.800000    1.776001    1.810918    1.859253
    7.900000    1.678957    1.698620    1.851824
    8.000000    1.704530    1.615042    1.843672
    8.100000    1.813803    1.709491    1.966905
    8.200000    1.761672    1.722619    1.948564
    8.300000    1.552698    1.646828    1.824752
    8.400000    1.551479    1.609259    1.875785
    8.500000    1.496998    1.563776    1.901472
    8.600000    1.550792    1.513757    1.951432
    8.700000    1.588148    1.570477    2.061297
    8.800000    1.587133    1.653155    2.070670
    8.900000    1.617278    1.637169    2.049495
    9.000000    1.672024    1.704371    1.932393
    9.100000    1.717420    1.831216    1.890145
    9.200000    1.774633    2.027964    2.038560
    9.300000    1.811524    2.212854    2.215157
```

### At 300 K, pattern 1, reversed

The least gap on the mesh is 4.2248 eV. VASP printed these diagonal components:

```
  frequency dependent IMAGINARY DIELECTRIC FUNCTION (independent particle, no local field effects) density-density
     E(ev)      X         Y         Z
    3.500000    0.000000    0.000000    0.000000
    3.600000    0.000000    0.000000    0.000000
    3.700000    0.000000    0.000000    0.000000
    3.800000    0.000000    0.000000    0.000000
    3.900000    0.000000    0.000000    0.000000
    4.000000    0.000010    0.000065    0.000099
    4.100000    0.000456    0.002953    0.004506
    4.200000    0.003621    0.024083    0.035546
    4.300000    0.007736    0.055056    0.057228
    4.400000    0.015293    0.111471    0.072214
    4.500000    0.030650    0.112797    0.075163
    4.600000    0.072364    0.100978    0.072668
    4.700000    0.081374    0.074439    0.102535
    4.800000    0.112904    0.130179    0.118772
    4.900000    0.198162    0.222688    0.130652
    5.000000    0.210793    0.300795    0.188393
    5.100000    0.296366    0.321460    0.267759
    5.200000    0.355162    0.441340    0.345074
    5.300000    0.370321    0.543912    0.452358
    5.400000    0.382065    0.605998    0.589497
    5.500000    0.451923    0.688579    0.747327
    5.600000    0.538709    0.730682    0.752489
    5.700000    0.647887    0.843018    0.760988
    5.800000    0.772225    0.834843    0.778350
    5.900000    0.839203    0.776947    0.862195
    6.000000    0.922437    0.787557    0.953744
    6.100000    1.119479    0.908071    1.101977
    6.200000    1.483918    1.059309    1.247188
    6.300000    1.776226    1.203781    1.344105
    6.400000    1.855684    1.315115    1.423569
    6.500000    1.853198    1.457851    1.555598
    6.600000    1.867047    1.604862    1.674529
    6.700000    1.970810    1.814038    1.934102
    6.800000    2.156788    2.125944    2.027115
    6.900000    2.321838    2.417544    2.035251
    7.000000    2.313422    2.626151    2.149389
    7.100000    2.146669    2.441514    2.112466
    7.200000    2.062353    2.189160    2.091179
    7.300000    2.094093    2.077767    2.267331
    7.400000    2.092046    2.036752    2.422958
    7.500000    1.952982    1.966017    2.335340
    7.600000    1.874335    1.772685    2.301210
    7.700000    1.917858    1.697495    2.253000
    7.800000    1.793345    1.644690    2.073635
    7.900000    1.583801    1.591783    2.033821
    8.000000    1.468059    1.599895    1.999128
    8.100000    1.483561    1.612156    1.968503
    8.200000    1.545877    1.646478    1.958528
    8.300000    1.545253    1.656226    1.845907
    8.400000    1.515417    1.541583    1.822489
    8.500000    1.485095    1.496603    1.885137
    8.600000    1.547584    1.552330    1.843067
    8.700000    1.653727    1.580248    1.841941
    8.800000    1.615634    1.505543    1.937318
    8.900000    1.596180    1.413782    2.106579
    9.000000    1.599528    1.445853    2.032567
    9.100000    1.618924    1.619956    1.903205
    9.200000    1.667871    1.764811    1.858708
    9.300000    1.649910    1.738029    1.757216
```

### At 300 K, pattern 2, forward

The least gap on the mesh is 4.6776 eV. VASP printed these diagonal components:

```
  frequency dependent IMAGINARY DIELECTRIC FUNCTION (independent particle, no local field effects) density-density
     E(ev)      X         Y         Z
    3.500000    0.000000    0.000000    0.000000
    3.600000    0.000000    0.000000    0.000000
    3.700000    0.000000    0.000000    0.000000
    3.800000    0.000000    0.000000    0.000000
    3.900000    0.000000    0.000000    0.000000
    4.000000    0.000000    0.000000    0.000000
    4.100000    0.000000    0.000000    0.000000
    4.200000    0.000000    0.000000    0.000000
    4.300000    0.000000    0.000000    0.000000
    4.400000    0.000001    0.000007    0.000001
    4.500000    0.000118    0.000674    0.000073
    4.600000    0.002303    0.010031    0.001458
    4.700000    0.014396    0.030345    0.006662
    4.800000    0.036988    0.059633    0.018044
    4.900000    0.047612    0.153402    0.040949
    5.000000    0.114163    0.288458    0.080757
    5.100000    0.205870    0.344089    0.126239
    5.200000    0.191884    0.442020    0.193891
    5.300000    0.215869    0.642378    0.270314
    5.400000    0.287987    0.621935    0.300693
    5.500000    0.418494    0.603837    0.349241
    5.600000    0.556063    0.683608    0.478405
    5.700000    0.623243    0.767894    0.610875
    5.800000    0.655991    0.854077    0.796682
    5.900000    0.757400    0.903564    1.106297
    6.000000    0.858736    0.929452    1.374971
    6.100000    0.910532    0.958991    1.307619
    6.200000    1.131437    1.003325    1.225399
    6.300000    1.332216    1.159288    1.411607
    6.400000    1.593048    1.376263    1.503232
    6.500000    1.861702    1.590673    1.569703
    6.600000    2.114317    1.697265    1.748666
    6.700000    2.337993    1.669389    1.815621
    6.800000    2.509303    1.766598    1.793685
    6.900000    2.653179    1.898765    1.868007
    7.000000    2.434678    1.902928    2.014559
    7.100000    2.181637    2.102059    2.248742
    7.200000    2.183035    2.346101    2.393410
    7.300000    2.211009    2.462905    2.399649
    7.400000    2.046596    2.290078    2.261469
    7.500000    1.956579    2.170985    2.258951
    7.600000    1.898652    2.149013    2.194812
    7.700000    1.829216    2.061136    2.230618
    7.800000    1.723229    1.973568    2.153048
    7.900000    1.607437    1.880084    1.984146
    8.000000    1.597645    1.853146    1.935547
    8.100000    1.607092    1.804431    1.876877
    8.200000    1.535851    1.730613    1.777882
    8.300000    1.419139    1.636360    1.689896
    8.400000    1.442785    1.618186    1.645483
    8.500000    1.461601    1.622007    1.717124
    8.600000    1.462572    1.625540    1.859221
    8.700000    1.413435    1.649778    1.981363
    8.800000    1.433720    1.779514    2.039610
    8.900000    1.611790    1.823152    1.963944
    9.000000    1.637093    1.673393    1.867765
    9.100000    1.540177    1.516551    1.856850
    9.200000    1.500237    1.400554    1.799562
    9.300000    1.458941    1.418433    1.892248
```

### At 300 K, pattern 2, reversed

The least gap on the mesh is 4.5553 eV. VASP printed these diagonal components:

```
  frequency dependent IMAGINARY DIELECTRIC FUNCTION (independent particle, no local field effects) density-density
     E(ev)      X         Y         Z
    3.500000    0.000000    0.000000    0.000000
    3.600000    0.000000    0.000000    0.000000
    3.700000    0.000000    0.000000    0.000000
    3.800000    0.000000    0.000000    0.000000
    3.900000    0.000000    0.000000    0.000000
    4.000000    0.000000    0.000000    0.000000
    4.100000    0.000000    0.000000    0.000000
    4.200000    0.000000    0.000000    0.000000
    4.300000    0.000011    0.000073    0.000163
    4.400000    0.000711    0.004875    0.010844
    4.500000    0.006423    0.044561    0.098736
    4.600000    0.013263    0.061781    0.124959
    4.700000    0.054764    0.059429    0.035241
    4.800000    0.094472    0.077580    0.040067
    4.900000    0.109790    0.130965    0.156812
    5.000000    0.178751    0.249259    0.309682
    5.100000    0.268928    0.362054    0.327227
    5.200000    0.381105    0.458315    0.346671
    5.300000    0.421543    0.670943    0.429070
    5.400000    0.489864    0.776289    0.614447
    5.500000    0.526013    0.698301    0.819546
    5.600000    0.595442    0.740359    1.018628
    5.700000    0.647532    0.753411    0.994316
    5.800000    0.735709    0.793875    0.993440
    5.900000    0.830624    0.824868    0.835692
    6.000000    0.948977    0.964435    0.800874
    6.100000    1.135453    1.101431    0.939268
    6.200000    1.215799    1.099751    1.202878
    6.300000    1.275538    1.138734    1.462341
    6.400000    1.527953    1.340967    1.629562
    6.500000    1.878358    1.446290    1.727477
    6.600000    2.261864    1.532709    1.781071
    6.700000    2.399856    1.671149    1.746115
    6.800000    2.344627    1.852390    1.774496
    6.900000    2.113654    1.887933    1.795086
    7.000000    2.172784    1.957522    1.923688
    7.100000    2.226382    1.938581    2.058634
    7.200000    2.239155    1.999173    2.069288
    7.300000    2.202749    2.005663    2.045605
    7.400000    2.049143    1.970876    1.945055
    7.500000    1.933423    1.926662    2.008265
    7.600000    1.915679    1.873574    2.066666
    7.700000    1.927318    1.871577    2.030578
    7.800000    1.893696    1.859882    1.890714
    7.900000    1.757835    1.844371    1.786459
    8.000000    1.571706    1.815662    1.825664
    8.100000    1.574938    1.707328    1.740614
    8.200000    1.645285    1.667890    1.750153
    8.300000    1.609691    1.674804    1.974871
    8.400000    1.523632    1.552780    1.957508
    8.500000    1.518980    1.417518    1.801210
    8.600000    1.533778    1.477981    1.821305
    8.700000    1.556753    1.638735    1.853107
    8.800000    1.543277    1.869229    1.889814
    8.900000    1.529633    1.766372    1.990091
    9.000000    1.517233    1.569756    1.923694
    9.100000    1.532635    1.542417    1.864255
    9.200000    1.609941    1.608895    1.900189
    9.300000    1.695683    1.710743    1.966800
```

### The onset and the weight

VASP's data file has the same curves more finely. Averaged over the three directions, over steps of 0.02 eV, and over each pair of arrangements, they are:

```
E (eV), at rest, pattern 1, pattern 2
3.86 0.0000 0.0001 0.0000
3.88 0.0000 0.0001 0.0000
3.90 0.0000 0.0003 0.0000
3.92 0.0000 0.0005 0.0000
3.94 0.0000 0.0010 0.0000
3.96 0.0000 0.0017 0.0000
3.98 0.0000 0.0027 0.0000
4.00 0.0000 0.0039 0.0000
4.02 0.0000 0.0052 0.0000
4.04 0.0000 0.0065 0.0000
4.06 0.0000 0.0077 0.0000
4.08 0.0000 0.0085 0.0000
4.10 0.0000 0.0091 0.0000
4.12 0.0000 0.0097 0.0000
4.14 0.0000 0.0108 0.0000
4.16 0.0000 0.0127 0.0000
4.18 0.0000 0.0161 0.0000
4.20 0.0000 0.0211 0.0000
4.22 0.0000 0.0281 0.0000
4.24 0.0000 0.0367 0.0000
4.26 0.0000 0.0466 0.0000
4.28 0.0000 0.0572 0.0000
4.30 0.0000 0.0675 0.0000
4.32 0.0000 0.0768 0.0001
4.34 0.0000 0.0841 0.0003
4.36 0.0000 0.0889 0.0007
4.38 0.0000 0.0907 0.0014
4.40 0.0000 0.0897 0.0028
4.42 0.0000 0.0860 0.0051
4.44 0.0000 0.0805 0.0085
4.46 0.0000 0.0739 0.0132
4.48 0.0000 0.0672 0.0189
4.50 0.0000 0.0614 0.0251
4.52 0.0000 0.0573 0.0308
4.54 0.0000 0.0552 0.0352
4.56 0.0000 0.0554 0.0375
4.58 0.0000 0.0576 0.0374
4.60 0.0000 0.0613 0.0356
4.62 0.0000 0.0663 0.0329
4.64 0.0000 0.0724 0.0306
4.66 0.0000 0.0798 0.0297
4.68 0.0000 0.0888 0.0307
4.70 0.0000 0.0994 0.0336
4.72 0.0000 0.1117 0.0376
4.74 0.0000 0.1250 0.0421
4.76 0.0000 0.1387 0.0465
4.78 0.0000 0.1519 0.0505
4.80 0.0000 0.1637 0.0545
4.82 0.0000 0.1736 0.0595
4.84 0.0000 0.1815 0.0665
4.86 0.0000 0.1878 0.0765
4.88 0.0000 0.1929 0.0900
4.90 0.0000 0.1975 0.1067
4.92 0.0000 0.2021 0.1259
4.94 0.0000 0.2071 0.1463
4.96 0.0000 0.2127 0.1665
4.98 0.0000 0.2190 0.1857
5.00 0.0000 0.2259 0.2034
5.02 0.0000 0.2334 0.2195
5.04 0.0000 0.2418 0.2342
5.06 0.0000 0.2512 0.2478
5.08 0.0000 0.2618 0.2605
5.10 0.0000 0.2742 0.2724
5.12 0.0001 0.2885 0.2838
5.14 0.0002 0.3049 0.2953
5.16 0.0006 0.3234 0.3073
5.18 0.0012 0.3438 0.3206
5.20 0.0025 0.3653 0.3358
5.22 0.0048 0.3872 0.3534
5.24 0.0085 0.4081 0.3734
5.26 0.0142 0.4268 0.3955
5.28 0.0221 0.4423 0.4187
5.30 0.0323 0.4545 0.4416
5.32 0.0446 0.4636 0.4625
5.34 0.0586 0.4711 0.4805
5.36 0.0738 0.4788 0.4950
5.38 0.0902 0.4885 0.5063
5.40 0.1084 0.5017 0.5151
5.42 0.1290 0.5191 0.5228
5.44 0.1533 0.5402 0.5309
5.46 0.1817 0.5639 0.5406
5.48 0.2138 0.5882 0.5533
5.50 0.2480 0.6111 0.5695
5.52 0.2823 0.6310 0.5892
5.54 0.3153 0.6471 0.6116
5.56 0.3467 0.6595 0.6352
5.58 0.3777 0.6692 0.6581
5.60 0.4100 0.6776 0.6785
5.62 0.4445 0.6861 0.6952
5.64 0.4802 0.6957 0.7079
5.66 0.5140 0.7069 0.7173
5.68 0.5416 0.7195 0.7250
5.70 0.5591 0.7327 0.7330
5.72 0.5654 0.7455 0.7430
5.74 0.5626 0.7571 0.7558
5.76 0.5562 0.7668 0.7712
5.78 0.5528 0.7744 0.7880
5.80 0.5591 0.7805 0.8049
5.82 0.5795 0.7860 0.8206
5.84 0.6155 0.7925 0.8347
5.86 0.6654 0.8016 0.8479
5.88 0.7256 0.8146 0.8614
5.90 0.7912 0.8320 0.8766
5.92 0.8572 0.8534 0.8942
5.94 0.9194 0.8775 0.9143
5.96 0.9746 0.9029 0.9361
5.98 1.0205 0.9281 0.9583
6.00 1.0557 0.9527 0.9795
6.02 1.0787 0.9766 0.9987
6.04 1.0881 1.0008 1.0159
6.06 1.0830 1.0262 1.0312
6.08 1.0638 1.0538 1.0453
6.10 1.0327 1.0842 1.0589
6.12 0.9945 1.1175 1.0729
6.14 0.9555 1.1534 1.0881
6.16 0.9217 1.1915 1.1051
6.18 0.8973 1.2307 1.1245
6.20 0.8838 1.2701 1.1466
6.22 0.8794 1.3086 1.1716
6.24 0.8809 1.3451 1.1992
6.26 0.8848 1.3789 1.2293
6.28 0.8894 1.4097 1.2618
6.30 0.8952 1.4373 1.2968
6.32 0.9045 1.4620 1.3340
6.34 0.9205 1.4841 1.3734
6.36 0.9457 1.5042 1.4140
6.38 0.9800 1.5228 1.4550
6.40 1.0212 1.5406 1.4951
6.42 1.0650 1.5584 1.5337
6.44 1.1076 1.5767 1.5707
6.46 1.1465 1.5964 1.6067
6.48 1.1819 1.6174 1.6426
6.50 1.2161 1.6400 1.6791
6.52 1.2522 1.6641 1.7163
6.54 1.2932 1.6897 1.7539
6.56 1.3406 1.7168 1.7907
6.58 1.3949 1.7456 1.8251
6.60 1.4564 1.7761 1.8557
6.62 1.5251 1.8081 1.8812
6.64 1.6016 1.8409 1.9013
6.66 1.6857 1.8736 1.9167
6.68 1.7760 1.9049 1.9289
6.70 1.8693 1.9338 1.9401
6.72 1.9608 1.9596 1.9518
6.74 2.0447 1.9822 1.9650
6.76 2.1162 2.0025 1.9794
6.78 2.1726 2.0220 1.9938
6.80 2.2148 2.0426 2.0067
6.82 2.2463 2.0660 2.0169
6.84 2.2722 2.0930 2.0241
6.86 2.2969 2.1238 2.0290
6.88 2.3231 2.1573 2.0326
6.90 2.3508 2.1916 2.0362
6.92 2.3787 2.2245 2.0405
6.94 2.4053 2.2533 2.0459
6.96 2.4302 2.2758 2.0523
6.98 2.4547 2.2899 2.0596
7.00 2.4809 2.2944 2.0678
7.02 2.5108 2.2889 2.0770
7.04 2.5445 2.2746 2.0875
7.06 2.5794 2.2532 2.0992
7.08 2.6100 2.2271 2.1122
7.10 2.6293 2.1989 2.1260
7.12 2.6306 2.1708 2.1406
7.14 2.6100 2.1443 2.1558
7.16 2.5680 2.1207 2.1718
7.18 2.5093 2.1007 2.1884
7.20 2.4419 2.0849 2.2049
7.22 2.3741 2.0736 2.2198
7.24 2.3128 2.0668 2.2308
7.26 2.2615 2.0640 2.2357
7.28 2.2207 2.0645 2.2326
7.30 2.1887 2.0673 2.2207
7.32 2.1635 2.0716 2.2009
7.34 2.1447 2.0765 2.1752
7.36 2.1339 2.0814 2.1467
7.38 2.1345 2.0853 2.1187
7.40 2.1495 2.0870 2.0942
7.42 2.1797 2.0854 2.0749
7.44 2.2218 2.0796 2.0611
7.46 2.2689 2.0691 2.0522
7.48 2.3121 2.0546 2.0466
7.50 2.3432 2.0371 2.0425
7.52 2.3576 2.0181 2.0384
7.54 2.3549 1.9989 2.0336
7.56 2.3388 1.9807 2.0279
7.58 2.3151 1.9643 2.0220
7.60 2.2891 1.9499 2.0165
7.62 2.2649 1.9379 2.0119
7.64 2.2447 1.9281 2.0081
7.66 2.2292 1.9202 2.0043
7.68 2.2187 1.9128 1.9991
7.70 2.2132 1.9047 1.9915
7.72 2.2127 1.8945 1.9811
7.74 2.2163 1.8812 1.9678
7.76 2.2221 1.8649 1.9521
7.78 2.2277 1.8462 1.9347
7.80 2.2300 1.8263 1.9156
7.82 2.2258 1.8066 1.8950
7.84 2.2126 1.7878 1.8732
7.86 2.1894 1.7704 1.8508
7.88 2.1570 1.7544 1.8294
7.90 2.1185 1.7399 1.8103
7.92 2.0778 1.7270 1.7950
7.94 2.0389 1.7163 1.7840
7.96 2.0042 1.7086 1.7766
7.98 1.9736 1.7048 1.7713
8.00 1.9452 1.7053 1.7665
8.02 1.9156 1.7104 1.7604
8.04 1.8823 1.7195 1.7522
8.06 1.8441 1.7316 1.7419
8.08 1.8018 1.7454 1.7303
8.10 1.7578 1.7589 1.7186
8.12 1.7149 1.7703 1.7080
8.14 1.6760 1.7775 1.6993
8.16 1.6429 1.7791 1.6927
8.18 1.6165 1.7744 1.6881
8.20 1.5966 1.7637 1.6847
8.22 1.5824 1.7483 1.6818
8.24 1.5728 1.7300 1.6789
8.26 1.5665 1.7111 1.6757
8.28 1.5620 1.6935 1.6719
8.30 1.5575 1.6789 1.6674
8.32 1.5516 1.6679 1.6618
8.34 1.5432 1.6608 1.6546
8.36 1.5315 1.6567 1.6456
8.38 1.5170 1.6544 1.6350
8.40 1.5007 1.6527 1.6234
8.42 1.4840 1.6504 1.6120
8.44 1.4690 1.6475 1.6019
8.46 1.4573 1.6440 1.5945
8.48 1.4505 1.6407 1.5904
8.50 1.4492 1.6383 1.5900
8.52 1.4528 1.6374 1.5931
8.54 1.4596 1.6389 1.5993
8.56 1.4671 1.6431 1.6081
8.58 1.4728 1.6501 1.6186
8.60 1.4747 1.6600 1.6301
8.62 1.4723 1.6719 1.6415
8.64 1.4663 1.6847 1.6523
8.66 1.4582 1.6971 1.6623
8.68 1.4501 1.7077 1.6720
8.70 1.4435 1.7158 1.6823
8.72 1.4395 1.7210 1.6941
8.74 1.4385 1.7240 1.7082
8.76 1.4402 1.7255 1.7244
8.78 1.4441 1.7267 1.7419
8.80 1.4496 1.7283 1.7590
8.82 1.4559 1.7304 1.7739
8.84 1.4624 1.7329 1.7846
8.86 1.4683 1.7351 1.7896
8.88 1.4731 1.7365 1.7882
8.90 1.4767 1.7367 1.7805
8.92 1.4790 1.7357 1.7676
8.94 1.4803 1.7341 1.7512
8.96 1.4808 1.7323 1.7331
8.98 1.4808 1.7312 1.7151
9.00 1.4803 1.7312 1.6983
9.02 1.4797 1.7328 1.6831
9.04 1.4790 1.7365 1.6698
9.06 1.4783 1.7426 1.6585
9.08 1.4774 1.7516 1.6493
9.10 1.4757 1.7637 1.6423
9.12 1.4728 1.7790 1.6375
9.14 1.4680 1.7969 1.6348
9.16 1.4615 1.8166 1.6339
9.18 1.4538 1.8366 1.6345
9.20 1.4462 1.8553 1.6367
9.22 1.4406 1.8712 1.6408
9.24 1.4392 1.8834 1.6475
9.26 1.4437 1.8915 1.6577
9.28 1.4554 1.8959 1.6721
9.30 1.4748 1.8973 1.6907
```

Each is summed from zero, a row standing for 0.01 eV on either side, and the table gives the photon energy by which the area reaches each value. Areas are used since the mesh leaves spikes in the curve itself.

| Area under ε₂ from zero (eV) | Reached at rest by (eV) | At 300 K, pattern 1 (eV) | At 300 K, pattern 2 (eV) | Shift (meV) |
| --- | --- | --- | --- | --- |
| 0.01 | 5.416 | 4.347 | 4.754 | −866 ± 203 |
| 0.03 | 5.518 | 4.628 | 4.972 | −718 ± 172 |
| 0.1 | 5.686 | 5.049 | 5.230 | −546 ± 90 |
| 0.3 | 5.978 | 5.517 | 5.611 | −414 ± 47 |
| 1 | 6.632 | 6.283 | 6.337 | −322 ± 27 |
| 3 | 7.510 | 7.314 | 7.359 | −173 ± 22 |

The area in each window, in eV, shows how the motion changes the absorption there.

| Window (eV) | At rest | At 300 K |
| --- | --- | --- |
| 3.5 to 4.0 | 0.0000 | 0.0001 ± 0.0001 |
| 4.0 to 4.5 | 0.0000 | 0.0118 ± 0.0105 |
| 4.5 to 5.0 | 0.0000 | 0.0501 ± 0.0160 |
| 5.0 to 5.5 | 0.0253 | 0.1979 ± 0.0029 |
| 5.5 to 6.0 | 0.2974 | 0.3835 ± 0.0031 |
| 6.0 to 6.5 | 0.4968 | 0.6474 ± 0.0154 |
| 6.5 to 7.0 | 0.9742 | 0.9822 ± 0.0099 |
| 7.0 to 7.5 | 1.1822 | 1.0659 ± 0.0047 |
| 7.5 to 8.0 | 1.1015 | 0.9461 ± 0.0178 |
| 8.0 to 8.5 | 0.8098 | 0.8449 ± 0.0079 |
| 8.5 to 9.0 | 0.7310 | 0.8514 ± 0.0011 |

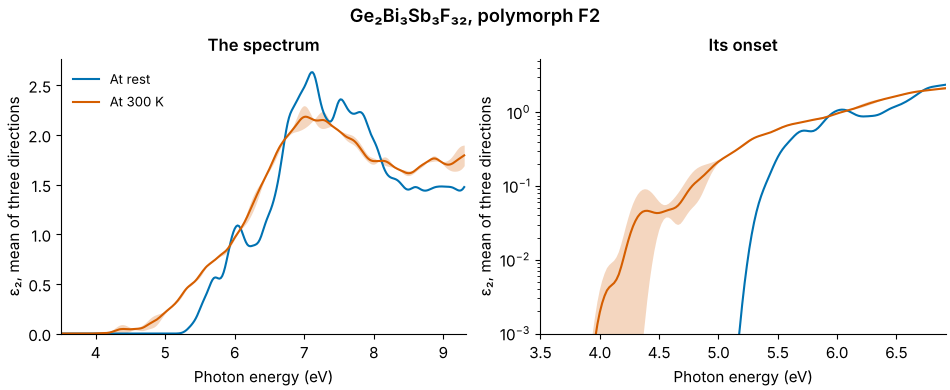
The imaginary part of the permittivity in a supercell of 120 atoms, at rest and displaced as at 300 K, on a linear and a logarithmic scale. The shading spans the two pairs of arrangements. Both curves have the same Gaussian smearing of 0.1 eV.

### Limits

The mesh's least gap at rest is 5.33 eV, against 5.30 eV at the wave vectors where the gap's shift is followed. A mesh this coarse can leave false peaks in either curve, and no finer one was tried.

The smallest areas can follow the smearing's tail and each arrangement's outermost levels, whose least gaps on the mesh are 4.08, 4.22, 4.68 and 4.56 eV. Those depend on the supercell's size, so these shifts aren't the gap's.

Electrons and holes don't interact, the gap is that of r²SCAN+rVV10, and spin–orbit coupling, thermal expansion and polar waves longer than the supercell are left out.

The bars are half the difference between two pairs of arrangements, and at least one in the last digit. They cover sampling alone, and two pairs can agree by chance.

The displacements are those of PET-MAD's harmonic phonons, and DFT's restoring work on them is 1.17 times the harmonic one.

### Wall time and hardware

VASP, r²SCAN+rVV10, self-consistent density and optical spectrum of a supercell of 120 atoms: a median of 71 min of wall time each (55 to 96 over 5 runs, to the nearest minute), on 60 virtual x86-64 CPUs of shared hosts, with one rank on each or on every other one
